# Raman spectra of a single crystal: Na2Li2TiSiF12, polymorph F1

The nominal charges in Na2Li2TiSiF12 are Na +1, Li +1, Ti +4, Si +4 and F -1.

## Ordering F1-2 (P2)

It stands for 53% of the polymorph at 300 K. Its modes are its own, so what follows isn't averaged with other orderings.

The modes are from r²SCAN+rVV10, and the response to a field from r²SCAN, in our DFT code.

A single crystal shows a mode's Raman tensor entry by entry. With the laser polarised along i and the analyser along j, a line's area goes as the square of the entry ij, summed over a degenerate mode's partners, times (ν₀ − ν)⁴ (n + 1)/ν, as in a powder. So turning the crystal sorts the lines by symmetry. The tensors are those calculated for the Raman spectrum, in the Cartesian axes of the relaxed cell, and are printed in its log.

The largest area is that of the mode at 623 cm⁻¹ (A) in the geometry zz, where the squared entry is 0.9895 Å⁴/amu. With that as 100, at 532 nm and 300 K, the areas are:

| cm⁻¹ | Symmetry | xx | yy | zz | yz | xz | xy |
| --- | --- | --- | --- | --- | --- | --- | --- |
| 72.1 | B | 0.0 | 0.0 | 0.0 | 0.1 | 0.0 | 0.0 |
| 80.4 | B | 0.0 | 0.0 | 0.0 | 0.7 | 0.0 | 2.7 |
| 94.8 | B | 0.0 | 0.0 | 0.0 | 0.1 | 0.0 | 1.3 |
| 103.6 | B | 0.0 | 0.0 | 0.0 | 1.0 | 0.0 | 0.2 |
| 114.1 | B | 0.0 | 0.0 | 0.0 | 0.3 | 0.0 | 0.0 |
| 121.7 | A | 1.2 | 0.2 | 0.1 | 0.0 | 0.9 | 0.0 |
| 122.9 | B | 0.0 | 0.0 | 0.0 | 0.1 | 0.0 | 0.2 |
| 136.2 | A | 1.6 | 0.4 | 0.2 | 0.0 | 0.2 | 0.0 |
| 149.6 | A | 0.1 | 4.1 | 0.1 | 0.0 | 0.1 | 0.0 |
| 167.9 | B | 0.0 | 0.0 | 0.0 | 1.5 | 0.0 | 1.1 |
| 181.4 | A | 0.7 | 0.8 | 0.0 | 0.0 | 2.9 | 0.0 |
| 193.5 | A | 10.1 | 0.3 | 14.0 | 0.0 | 5.8 | 0.0 |
| 210.3 | A | 24.1 | 4.4 | 1.5 | 0.0 | 0.4 | 0.0 |
| 211.7 | B | 0.0 | 0.0 | 0.0 | 1.0 | 0.0 | 1.1 |
| 217.1 | B | 0.0 | 0.0 | 0.0 | 5.3 | 0.0 | 1.0 |
| 230.1 | B | 0.0 | 0.0 | 0.0 | 0.6 | 0.0 | 0.3 |
| 239.7 | B | 0.0 | 0.0 | 0.0 | 2.4 | 0.0 | 1.3 |
| 241.5 | B | 0.0 | 0.0 | 0.0 | 3.4 | 0.0 | 0.0 |
| 252.4 | A | 7.7 | 1.1 | 0.3 | 0.0 | 0.1 | 0.0 |
| 268.2 | B | 0.0 | 0.0 | 0.0 | 12.8 | 0.0 | 5.8 |
| 275.2 | B | 0.0 | 0.0 | 0.0 | 0.7 | 0.0 | 0.0 |
| 276.7 | A | 0.3 | 2.9 | 0.4 | 0.0 | 0.5 | 0.0 |
| 286.7 | A | 0.1 | 16.7 | 19.1 | 0.0 | 5.7 | 0.0 |
| 287.9 | B | 0.0 | 0.0 | 0.0 | 0.4 | 0.0 | 0.4 |
| 291.1 | A | 0.1 | 6.6 | 0.5 | 0.0 | 7.1 | 0.0 |
| 300.3 | B | 0.0 | 0.0 | 0.0 | 3.5 | 0.0 | 0.3 |
| 316.6 | A | 29.3 | 10.0 | 9.5 | 0.0 | 1.1 | 0.0 |
| 317.3 | A | 0.3 | 14.3 | 5.0 | 0.0 | 0.0 | 0.0 |
| 322.5 | B | 0.0 | 0.0 | 0.0 | 3.1 | 0.0 | 11.7 |
| 339.0 | A | 37.6 | 3.7 | 29.1 | 0.0 | 3.8 | 0.0 |
| 349.5 | B | 0.0 | 0.0 | 0.0 | 0.0 | 0.0 | 0.6 |
| 386.6 | A | 2.2 | 4.1 | 13.2 | 0.0 | 0.4 | 0.0 |
| 393.9 | B | 0.0 | 0.0 | 0.0 | 7.0 | 0.0 | 1.1 |
| 400.3 | B | 0.0 | 0.0 | 0.0 | 3.0 | 0.0 | 0.8 |
| 413.6 | A | 0.9 | 0.0 | 0.2 | 0.0 | 2.8 | 0.0 |
| 422.4 | A | 1.3 | 0.5 | 3.7 | 0.0 | 0.2 | 0.0 |
| 464.5 | B | 0.0 | 0.0 | 0.0 | 0.0 | 0.0 | 0.0 |
| 481.0 | A | 0.4 | 5.0 | 2.4 | 0.0 | 0.2 | 0.0 |
| 485.4 | B | 0.0 | 0.0 | 0.0 | 3.7 | 0.0 | 6.9 |
| 486.6 | B | 0.0 | 0.0 | 0.0 | 4.0 | 0.0 | 1.7 |
| 507.2 | A | 0.6 | 6.0 | 0.6 | 0.0 | 0.6 | 0.0 |
| 509.1 | B | 0.0 | 0.0 | 0.0 | 0.2 | 0.0 | 4.2 |
| 521.5 | A | 0.2 | 0.8 | 6.0 | 0.0 | 6.2 | 0.0 |
| 571.1 | B | 0.0 | 0.0 | 0.0 | 0.1 | 0.0 | 0.1 |
| 595.5 | B | 0.0 | 0.0 | 0.0 | 0.3 | 0.0 | 0.1 |
| 609.2 | A | 24.1 | 17.9 | 35.7 | 0.0 | 0.6 | 0.0 |
| 623.5 | A | 96.2 | 87.7 | 100.0 | 0.0 | 0.5 | 0.0 |
| 662.6 | A | 18.6 | 26.4 | 22.8 | 0.0 | 0.2 | 0.0 |
| 720.4 | B | 0.0 | 0.0 | 0.0 | 0.0 | 0.0 | 0.0 |
| 742.1 | B | 0.0 | 0.0 | 0.0 | 0.2 | 0.0 | 0.3 |
| 775.5 | A | 0.6 | 1.7 | 0.0 | 0.0 | 0.1 | 0.0 |

The polar modes' values are for transverse waves, and a geometry that makes a longitudinal or an oblique wave would shift them.

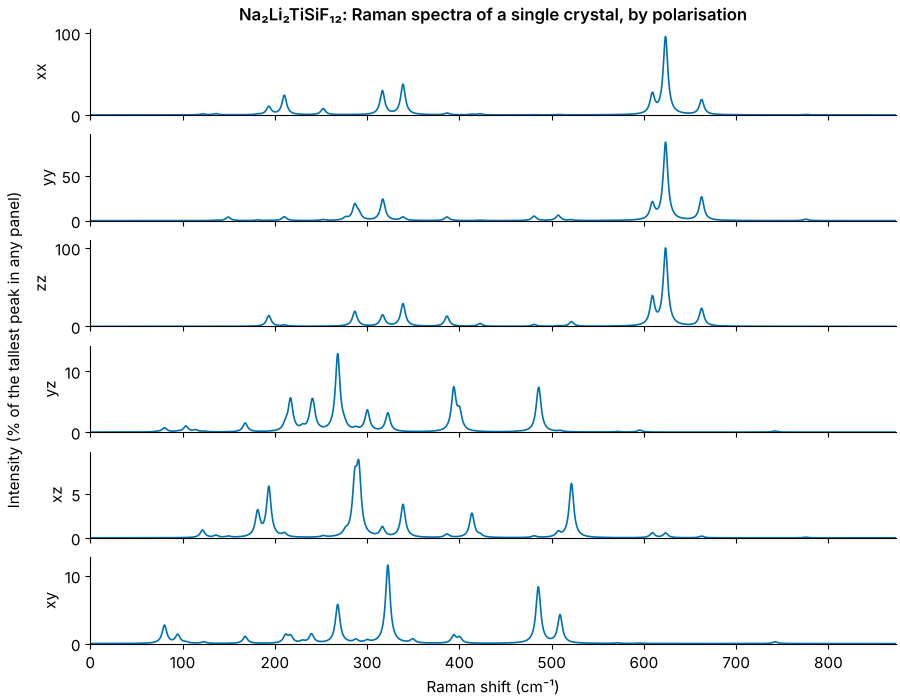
The Raman spectra of a single crystal of ordering F1-2 (P2) at 532 nm and 300 K, with resonance left out. Each panel's two letters are the Cartesian axes along which the incoming and the scattered light are polarised, and each has its own scale. Lines are drawn 6 cm⁻¹ wide.
